# Biaxial stretch: KAsPo3, polymorph S1

The nominal charges in KAsPo3 are K +1, As +5 and Po -2.

## Biaxial stretch of KAsPo3, polymorph S1

The elastic constants hold for small strains. These calculations go further, to see what it would cost to hold the crystal to a larger substrate.

### The set-up

The settings and the unstrained structure are those of the elastic constants: VASP with plane waves up to 600 eV and r²SCAN+rVV10, in a cell of 10 atoms with a 9×9×7 k-mesh. In this calculation the cell at rest has no gap, so every cell's levels are filled by linear tetrahedra, whether or not its distortion opens one. There is no spin polarisation or spin–orbit coupling. Normal stresses first have the finite basis's offset taken off, which the strained cells put at 0.099 GPa, with tension positive, times the unstrained volume over the cell's own. The unstrained cell keeps a stress of -0.011 0.002 0.009 -0.002 -0.004 -0.007 GPa, with tension positive and in the order xx, yy, zz, yz, xz, xy. All pressures, stresses and energies here are counted from the unstrained cell's. A relaxation starts from a guess in the open learned potential PET-MAD, as far as that stays near the start, and DFT takes it to forces under 10 meV/Å, or 20 after eight points. One that doesn't get there may end by repeating its best geometry. For each point the listings have VASP's last cycle, its energy in eV and its stress, and then the largest force. The stress is in kbar, in the order xx, yy, zz, xy, yz, zx, and is positive in compression, so a tenth of the mean of the first three is a pressure in GPa. The unstrained cell's last point was:

```
DAV:  14    -0.400857433768E+03    0.18808E-08   -0.12000E-09 27144   0.446E-04
   1 F= -.40085743E+03 E0= -.40085743E+03  d E =0.000000E+00
  in kB      -0.88953    -1.01628    -1.08684     0.06943     0.01965     0.03616
```

### As a strained film

The (0 0 1) planes are the lattice's most widely spaced, with the normal (-0.01, 0.00, 1.00), and are the one orientation tried for a film. That plane is stretched equally in all directions, as a substrate would hold it, with a positive misfit for a stretch, while the atoms, the thickness and the tilt of the cell's third axis relax. The cell is bulk crystal, with no surface or interface.

At a misfit of +1.5% the points were:

```
point 1
DAV:   8    -0.400834995577E+03   -0.41642E-06   -0.25665E-06 52224   0.243E-02
   1 F= -.40083500E+03 E0= -.40083500E+03  d E =0.000000E+00
  in kB      -8.82754    -5.25927    -0.04781     0.04704    -0.14166     0.16546
  largest force 33.3 meV/Å
point 2
DAV:  10    -0.400835558817E+03    0.22167E-06   -0.47275E-07 32269   0.788E-03
   1 F= -.40083556E+03 E0= -.40083556E+03  d E =0.000000E+00
  in kB      -8.82166    -5.70297    -1.35449    -0.16731     0.07839     0.02730
  largest force 14.1 meV/Å
point 3
DAV:   8    -0.400835684791E+03    0.90822E-07   -0.52705E-07 30322   0.102E-02
   1 F= -.40083568E+03 E0= -.40083568E+03  d E =0.000000E+00
  in kB      -8.89535    -5.56059    -1.14846    -0.13608     0.04056    -0.01058
  largest force 1.5 meV/Å
```

The last point's cell, positions and forces are:

```
  volume of cell :      378.29
      direct lattice vectors                 reciprocal lattice vectors
     6.635139580 -0.006102589  0.080347295     0.150966447 -0.038760000 -0.023896034
     1.672017035  6.504170664  0.013258202     0.000722553  0.153659598 -0.047998103
     2.092811935  2.734613345  8.786008815    -0.001381666  0.000122583  0.114108280

 POSITION                                       TOTAL-FORCE (eV/Angst)
 -----------------------------------------------------------------------------------
      8.34899      8.08712      6.50728         0.000573     -0.000976     -0.000606
      1.83359      1.21863      2.01451        -0.000573      0.000976      0.000606
      3.88075      4.67969      4.04803         0.001140      0.000992      0.000141
      6.30183      4.62606      4.47376        -0.001140     -0.000992     -0.000141
      3.40239      2.34821      5.34437         0.000667     -0.000365      0.001225
      6.78019      6.95754      3.17741        -0.000667      0.000365     -0.001225
      2.80573      4.81032      7.48083         0.000062     -0.000606     -0.000855
      4.06977      4.17532      1.31931         0.000129     -0.000756      0.000118
      6.11281      5.13043      7.20247        -0.000129      0.000756     -0.000118
      7.37685      4.49543      1.04095        -0.000062      0.000606      0.000855
 -----------------------------------------------------------------------------------
    total drift:                               -0.000530      0.000069      0.000065
```

At a misfit of +3.0% the points were:

```
point 1
DAV:   8    -0.400770075302E+03   -0.87406E-07   -0.36086E-06 60222   0.232E-02
   1 F= -.40077008E+03 E0= -.40077008E+03  d E =0.000000E+00
  in kB     -15.99560    -8.67129     1.05737    -0.13070    -0.01896     0.24282
  largest force 57.2 meV/Å
point 2
DAV:  10    -0.400772112053E+03    0.10601E-06   -0.36419E-07 30399   0.113E-02
   1 F= -.40077211E+03 E0= -.40077211E+03  d E =0.000000E+00
  in kB     -15.94869    -9.77590    -1.47715    -0.32325     0.10669    -0.01199
  largest force 24.3 meV/Å
point 3
DAV:   8    -0.400772332723E+03    0.18767E-06   -0.51418E-07 30558   0.116E-02
   1 F= -.40077233E+03 E0= -.40077233E+03  d E =0.000000E+00
  in kB     -16.08775    -9.53521    -1.16016    -0.30424     0.04284    -0.05536
  largest force 2.5 meV/Å
```

The last point's cell, positions and forces are:

```
  volume of cell :      385.91
      direct lattice vectors                 reciprocal lattice vectors
     6.733115170 -0.006172050  0.103248692     0.148861427 -0.038167870 -0.024568891
     1.696689078  6.600294260  0.026553232     0.000884357  0.151476646 -0.048616164
     2.152316819  2.784504350  8.715019006    -0.001766288 -0.000009342  0.115183641

 POSITION                                       TOTAL-FORCE (eV/Angst)
 -----------------------------------------------------------------------------------
      8.48257      8.21614      6.47678        -0.000012     -0.000267     -0.000158
      1.87779      1.23626      2.01285         0.000012      0.000267      0.000158
      3.96774      4.74974      4.03655         0.002161      0.001134      0.000351
      6.39262      4.70265      4.45307        -0.002161     -0.001134     -0.000351
      3.48282      2.41101      5.32115         0.000429      0.000031     -0.000013
      6.87754      7.04138      3.16848        -0.000429     -0.000031      0.000013
      2.87500      4.91665      7.42761         0.000696     -0.000490     -0.000952
      4.13275      4.25591      1.30934         0.001615     -0.000813     -0.000064
      6.22761      5.19648      7.18028        -0.001615      0.000813      0.000064
      7.48537      4.53575      1.06201        -0.000696      0.000490      0.000952
 -----------------------------------------------------------------------------------
    total drift:                               -0.000101      0.000173     -0.000078
```

The stress that the unstrained cell keeps does work on any strain, which would favour one sign. So the strain energy is the energy less V₀ σ₀:ε, where ε is the whole strain of the relaxed cell. Together, the points are:

| misfit (%) | energy (meV/atom) | strain energy (meV/atom) | from the elastic tensor (meV/atom) | mean tension in the plane (GPa) | strain along the normal (%) | space group |
| --- | --- | --- | --- | --- | --- | --- |
| 0.0 | 0.00 | 0.00 | 0.00 | 0.000 | 0.00 | P-1 |
| 1.5 | 2.17 | 2.24 | 2.22 | 0.629 | -1.13 | P-1 |
| 3.0 | 8.51 | 8.63 | 8.86 | 1.190 | -2.05 | P-1 |

The elastic tensor gives this plane a biaxial modulus M of 42.5 GPa, an energy of M e² per volume, and a strain along the normal of -0.91 e. The strain energies depart from that as the response stops being linear.

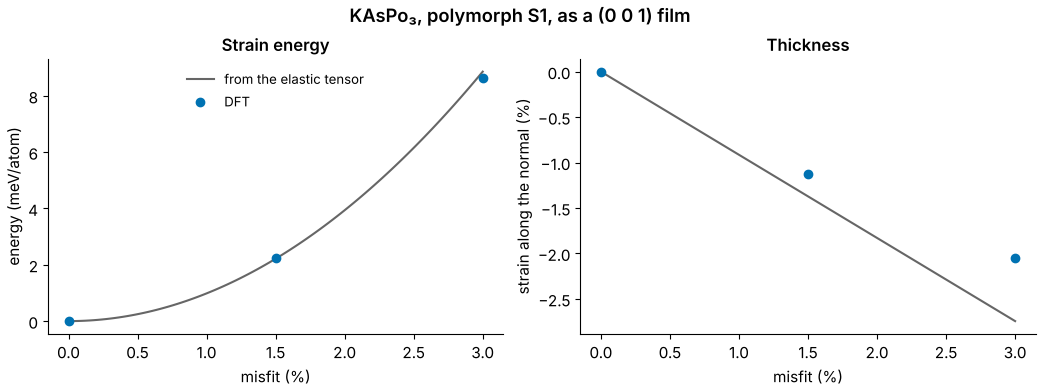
The strain energy of polymorph S1 when its (0 0 1) plane is stretched equally in all directions (left), and its strain along the normal (right). The grey lines are what the elastic tensor predicts.

### How far to trust it

These runs follow this polymorph alone, in its own cell and symmetry, so they would miss most transitions.
